# The search for the structures of Be2VBr8

The nominal charges in Be2VBr8 are Be +2, V +4 and Br -1. A search relaxed 31463 starts, in cells of up to 44 atoms, and found 2685 distinct states, numbered from the lowest. These energies come from a learned interatomic potential, not from DFT, and are for static structures at zero pressure. They are in meV per atom above the lowest state. A structure is given by its space group, its conventional cell in Å and degrees, and one atom of each site, with its Wyckoff position and fractional coordinates. Wave vectors and meshes refer to the primitive cell that was calculated, which isn't always the one printed. An atom's neighbours are those within 1.2 times the distance of its nearest, with each distance scaled by the two atoms' covalent radii, and any within the sum of those radii.

## The course of the search

Of the states, 88 lie within 5 meV/atom of the lowest, 179 within 10, 477 within 25, 1164 within 50 and 2540 within 100. After the first search, 3 more lineages each began from starts of their own, and then all were merged. Before the merger the first search ended at +0.6 meV/atom, and the others at 0.0, +3.4 and +3.4. Of the single starts from known types or random cells, 1 relaxed straight to the lowest state, or were merged with one that did; a search can also get there by changing other states. Within 50 meV/atom of it, starts reached 1164 states, 796 of them only once and 114 twice. By the Chao1 estimate about 2751 more in that range were missed.

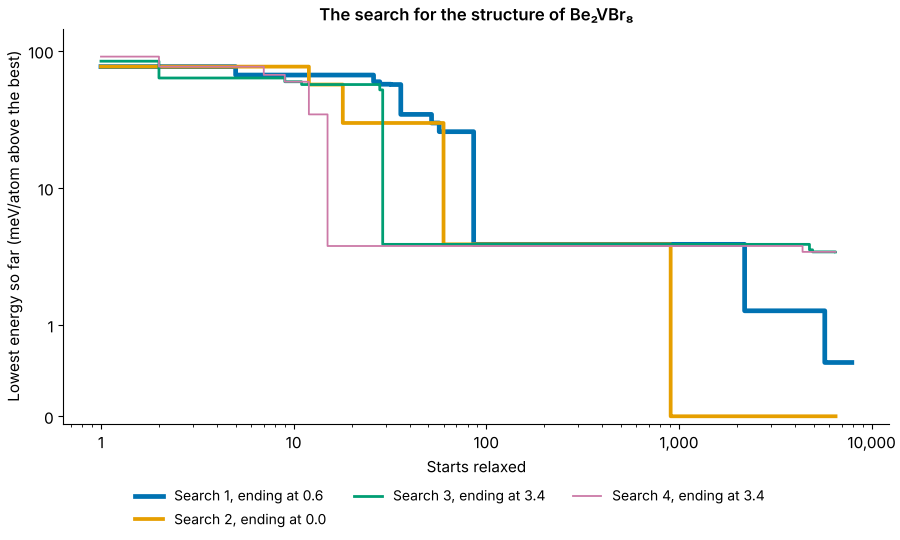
The lowest energy against the number of starts in 4 independent searches, which ended at 0.6, 0.0, 3.4 and 3.4 meV/atom above the lowest state. They were then merged, and 3,960 more starts, not shown, found nothing lower. The energy axis is linear up to 1 meV/atom and logarithmic above.

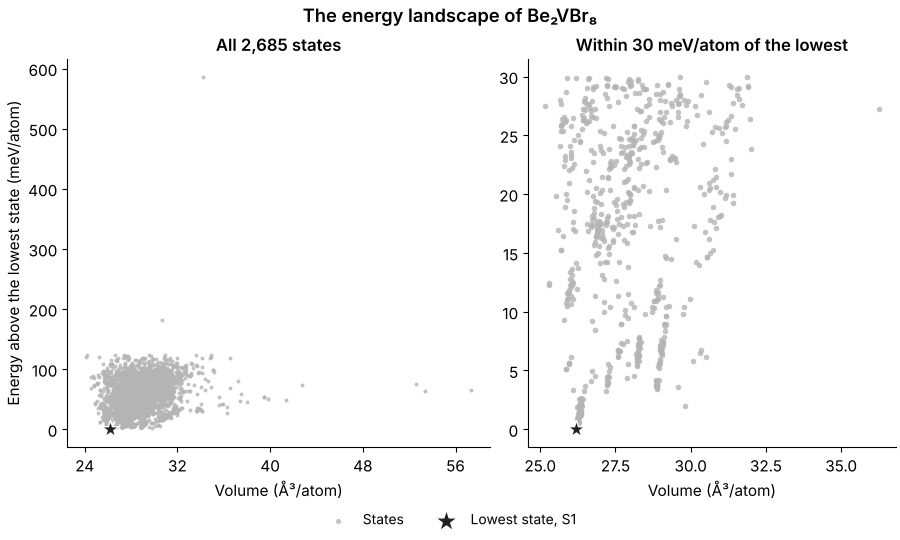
The energy and volume of the 2,685 states that the search relaxed fully, of which 630 lie within 30 meV/atom of the lowest. The lowest, S1, has space group P-1 and 26.19 Å³/atom. Only the lower starts were followed to the end, so high states are under-counted.

## The low-lying structures

S1, with 22 atoms in the cell that was calculated:
P-1; a 6.224, b 7.513, c 12.966, α 106.5, β 97.3, γ 90.1
Be 2i 0.405 0.104 0.436
Be 2i 0.905 0.333 0.436
V 2i 0.242 0.347 0.000
Br 2i 0.140 0.211 0.124
Br 2i 0.362 0.083 0.879
Br 2i 0.963 0.438 0.612
Br 2i 0.537 0.829 0.388
Br 2i 0.385 0.560 0.893
Br 2i 0.104 0.666 0.116
Br 2i 0.439 0.699 0.629
Br 2i 0.939 0.926 0.628
Be has 4 Br at 2.17–2.18 Å; V has 6 Br at 2.28–2.66 Å.
Volume 26.19 Å³/atom. Energy 0.0 meV/atom.
By those neighbours, the Be polyhedra share corners and edges with one another and form sheets; the V polyhedra share edges with one another and form chains. All the bonds between cations and anions together form chains and sheets.

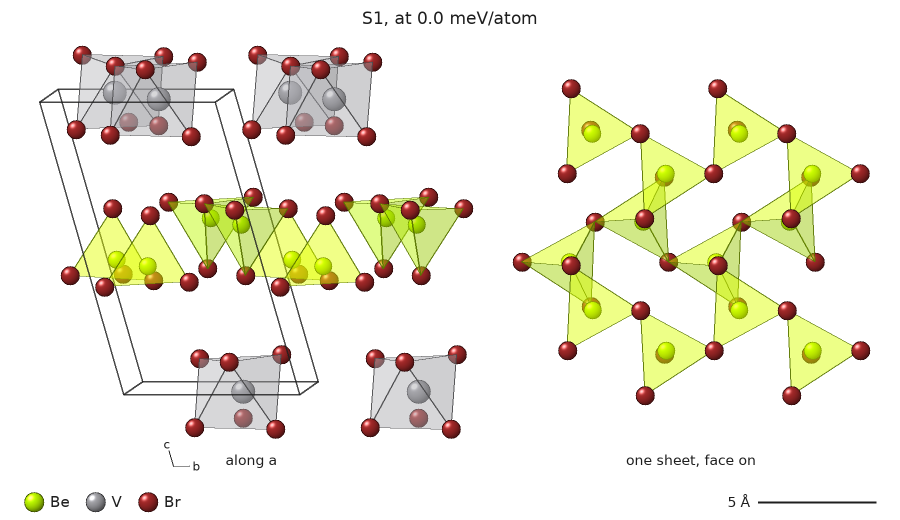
S1, at 0.0 meV/atom, seen along a (left) and as one sheet, face on (right), with its conventional cell outlined. Polyhedra are drawn round Be and V.

S2, with 44 atoms in the cell that was calculated:
P-1; a 6.221, b 7.509, c 24.720, α 89.8, β 88.8, γ 89.8
Be 2i 0.228 0.891 0.783
Be 2i 0.727 0.119 0.783
Be 2i 0.076 0.620 0.719
Be 2i 0.577 0.392 0.718
V 2i 0.258 0.847 0.500
V 2i 0.742 0.653 0.000
Br 2i 0.398 0.150 0.938
Br 2i 0.887 0.356 0.561
Br 2i 0.388 0.650 0.562
Br 2i 0.725 0.139 0.695
Br 2i 0.080 0.639 0.806
Br 2i 0.223 0.873 0.695
Br 2i 0.899 0.858 0.940
Br 2i 0.580 0.372 0.806
Br 2i 0.092 0.115 0.447
Br 2i 0.431 0.610 0.942
Br 2i 0.918 0.388 0.947
Br 2i 0.252 0.393 0.686
Br 2i 0.751 0.621 0.686
Br 2i 0.051 0.118 0.815
Br 2i 0.551 0.891 0.815
Br 2i 0.421 0.108 0.558
Be has 4 Br at 2.17–2.18 Å; V has 6 Br at 2.28–2.66 Å.
Volume 26.24 Å³/atom. Energy +0.3 meV/atom.
By those neighbours, the Be polyhedra share corners and edges with one another and form sheets; the V polyhedra share edges with one another and form chains. All the bonds between cations and anions together form chains and sheets.

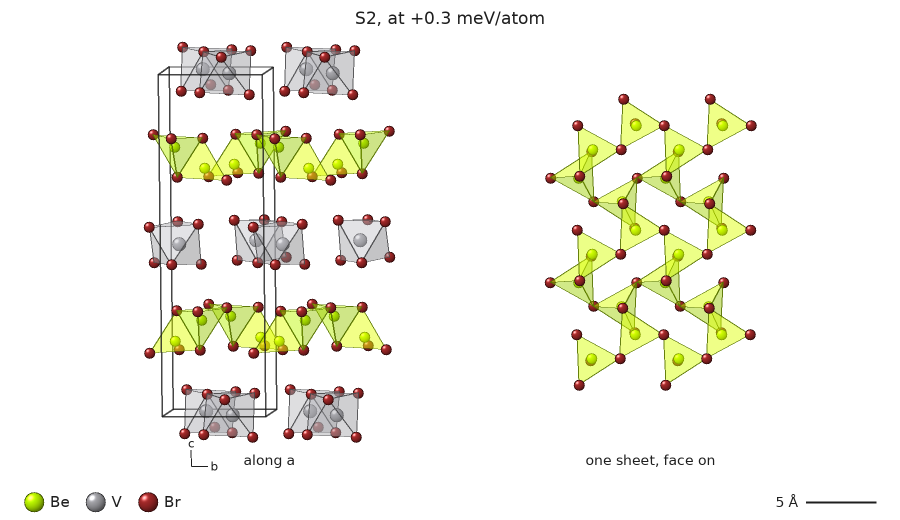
S2, at +0.3 meV/atom, seen along a (left) and as one sheet, face on (right), with its conventional cell outlined. Polyhedra are drawn round Be and V.

S3, with 44 atoms in the cell that was calculated:
P1; a 6.222, b 7.504, c 24.955, α 94.5, β 96.3, γ 90.2
Be 0.995 0.088 0.218
Be 0.495 0.316 0.218
Be 0.180 0.834 0.282
Be 0.679 0.605 0.282
Be 0.038 0.443 0.720
Be 0.537 0.671 0.719
Be 0.225 0.190 0.783
Be 0.724 0.960 0.783
V 0.114 0.113 0.501
V 0.367 0.793 0.001
V 0.851 0.486 0.000
V 0.629 0.419 0.500
Br 0.743 0.306 0.062
Br 0.451 0.603 0.438
Br 0.952 0.898 0.440
Br 0.543 0.359 0.305
Br 0.130 0.830 0.194
Br 0.045 0.092 0.306
Br 0.241 0.014 0.061
Br 0.630 0.564 0.194
Br 0.307 0.395 0.553
Br 0.708 0.764 0.058
Br 0.436 0.136 0.448
Br 0.219 0.541 0.054
Br 0.020 0.614 0.314
Br 0.521 0.842 0.314
Br 0.154 0.307 0.185
Br 0.654 0.080 0.186
Br 0.289 0.927 0.563
Br 0.475 0.974 0.939
Br 0.977 0.266 0.940
Br 0.588 0.715 0.807
Br 0.174 0.186 0.696
Br 0.089 0.448 0.807
Br 0.788 0.637 0.560
Br 0.675 0.917 0.695
Br 0.999 0.738 0.947
Br 0.919 0.357 0.442
Br 0.510 0.515 0.942
Br 0.823 0.175 0.559
Br 0.064 0.969 0.815
Br 0.565 0.197 0.815
Br 0.197 0.662 0.687
Br 0.696 0.434 0.688
Be has 4 Br at 2.17–2.18 Å; V has 6 Br at 2.28–2.66 Å.
Volume 26.24 Å³/atom. Energy +0.5 meV/atom.
By those neighbours, the Be polyhedra share corners and edges with one another and form sheets; the V polyhedra share edges with one another and form chains. All the bonds between cations and anions together form chains and sheets.

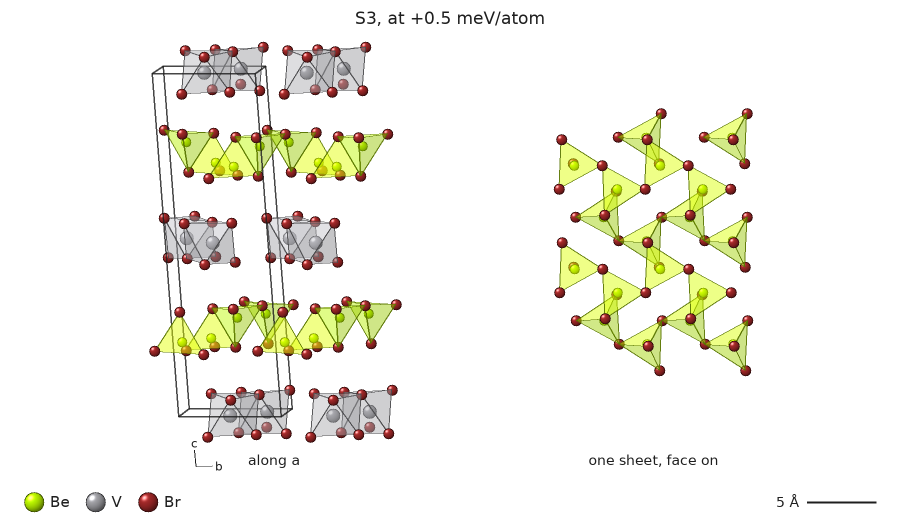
S3, at +0.5 meV/atom, seen along a (left) and as one sheet, face on (right), with its conventional cell outlined. Polyhedra are drawn round Be and V.

S4, with 22 atoms in the cell that was calculated:
P1; a 6.217, b 7.510, c 13.068, α 106.0, β 99.3, γ 90.3
Be 0.445 0.896 0.565
Be 0.944 0.667 0.565
Be 0.557 0.106 0.436
Be 0.058 0.334 0.436
V 0.744 0.347 0.000
V 0.261 0.653 0.001
Br 0.852 0.085 0.879
Br 0.152 0.915 0.123
Br 0.650 0.210 0.123
Br 0.393 0.830 0.390
Br 0.106 0.437 0.612
Br 0.895 0.564 0.389
Br 0.354 0.790 0.878
Br 0.608 0.171 0.612
Br 0.616 0.665 0.117
Br 0.878 0.563 0.895
Br 0.126 0.437 0.106
Br 0.388 0.335 0.884
Br 0.862 0.075 0.372
Br 0.363 0.304 0.373
Br 0.140 0.926 0.630
Br 0.639 0.698 0.629
Be has 4 Br at 2.17–2.19 Å; V has 6 Br at 2.28–2.66 Å.
Volume 26.27 Å³/atom. Energy +0.6 meV/atom.
By those neighbours, the Be polyhedra share corners and edges with one another and form sheets; the V polyhedra share edges with one another and form chains. All the bonds between cations and anions together form chains and sheets.

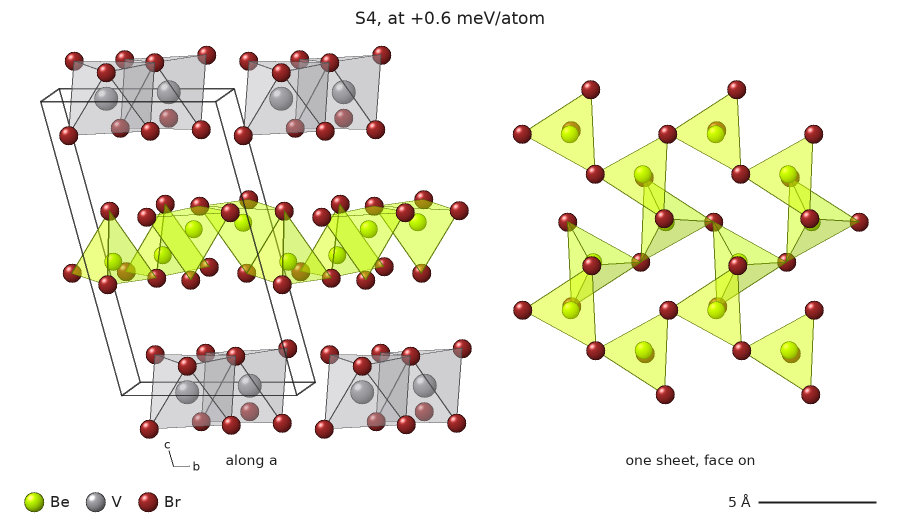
S4, at +0.6 meV/atom, seen along a (left) and as one sheet, face on (right), with its conventional cell outlined. Polyhedra are drawn round Be and V.

S5, with 22 atoms in the cell that was calculated:
P1; a 6.220, b 7.506, c 12.907, α 73.6, β 89.1, γ 89.8
Be 0.491 0.103 0.565
Be 0.991 0.331 0.565
Be 0.337 0.893 0.437
Be 0.837 0.665 0.437
V 0.526 0.348 0.999
V 0.010 0.655 0.998
Br 0.665 0.211 0.876
Br 0.872 0.793 0.121
Br 0.370 0.084 0.120
Br 0.986 0.435 0.390
Br 0.343 0.828 0.612
Br 0.484 0.168 0.389
Br 0.166 0.918 0.878
Br 0.843 0.561 0.612
Br 0.351 0.563 0.105
Br 0.698 0.666 0.883
Br 0.837 0.336 0.115
Br 0.184 0.439 0.893
Br 0.512 0.696 0.373
Br 0.012 0.924 0.372
Br 0.315 0.299 0.630
Br 0.815 0.072 0.629
Be has 4 Br at 2.17–2.19 Å; V has 6 Br at 2.28–2.66 Å.
Volume 26.28 Å³/atom. Energy +0.6 meV/atom.
By those neighbours, the Be polyhedra share corners and edges with one another and form sheets; the V polyhedra share edges with one another and form chains. All the bonds between cations and anions together form chains and sheets.

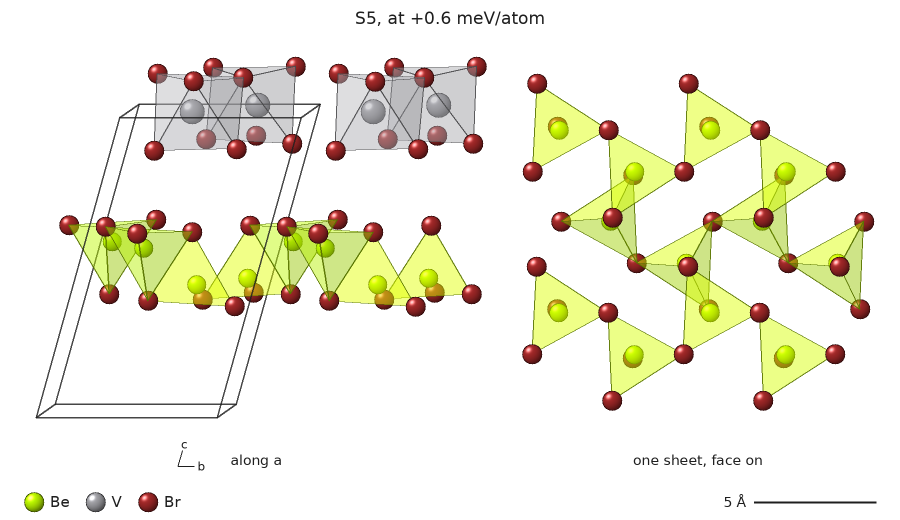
S5, at +0.6 meV/atom, seen along a (left) and as one sheet, face on (right), with its conventional cell outlined. Polyhedra are drawn round Be and V.

S6, with 44 atoms in the cell that was calculated:
P1; a 6.224, b 7.500, c 24.993, α 85.6, β 83.3, γ 89.8
Be 0.998 0.938 0.218
Be 0.497 0.166 0.218
Be 0.808 0.651 0.282
Be 0.309 0.422 0.282
Be 0.967 0.557 0.720
Be 0.467 0.785 0.719
Be 0.778 0.270 0.784
Be 0.278 0.041 0.783
V 0.897 0.338 0.502
V 0.629 0.758 0.001
V 0.145 0.452 0.001
V 0.382 0.647 0.500
Br 0.286 0.700 0.059
Br 0.560 0.863 0.438
Br 0.059 0.153 0.441
Br 0.445 0.164 0.306
Br 0.863 0.694 0.194
Br 0.944 0.896 0.306
Br 0.775 0.479 0.054
Br 0.362 0.425 0.194
Br 0.720 0.121 0.564
Br 0.251 0.239 0.062
Br 0.576 0.388 0.449
Br 0.753 0.948 0.061
Br 0.967 0.414 0.313
Br 0.467 0.642 0.313
Br 0.839 0.175 0.186
Br 0.339 0.947 0.186
Br 0.702 0.595 0.553
Br 0.487 0.510 0.943
Br 0.999 0.731 0.948
Br 0.414 0.783 0.807
Br 0.831 0.311 0.696
Br 0.913 0.515 0.808
Br 0.186 0.372 0.560
Br 0.330 0.043 0.695
Br 0.021 0.262 0.941
Br 0.093 0.613 0.443
Br 0.523 0.971 0.939
Br 0.221 0.833 0.561
Br 0.937 0.033 0.816
Br 0.437 0.260 0.815
Br 0.808 0.792 0.687
Br 0.309 0.563 0.689
Be has 4 Br at 2.17–2.19 Å; V has 6 Br at 2.28–2.66 Å.
Volume 26.25 Å³/atom. Energy +0.8 meV/atom.
By those neighbours, the Be polyhedra share corners and edges with one another and form sheets; the V polyhedra share edges with one another and form chains. All the bonds between cations and anions together form chains and sheets.

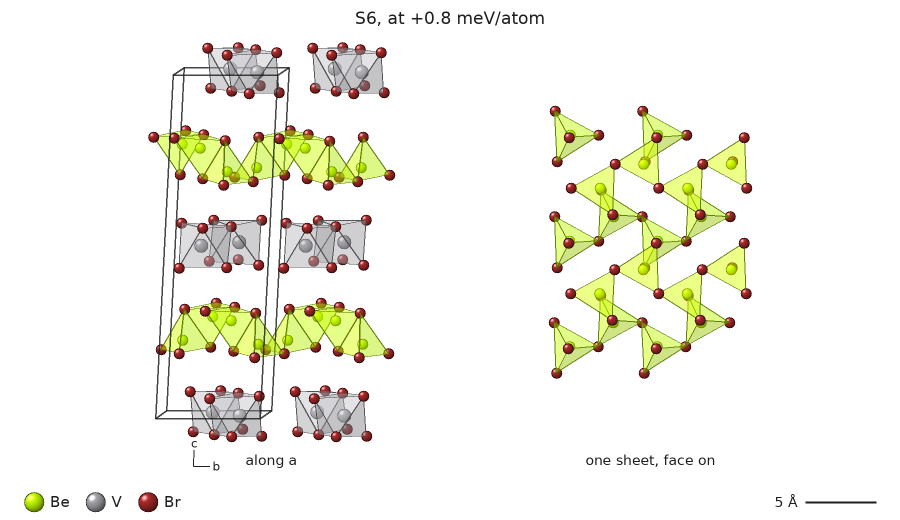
S6, at +0.8 meV/atom, seen along a (left) and as one sheet, face on (right), with its conventional cell outlined. Polyhedra are drawn round Be and V.

S7, with 44 atoms in the cell that was calculated:
P1; a 6.217, b 7.501, c 24.864, α 86.0, β 87.4, γ 89.8
Be 0.707 0.845 0.782
Be 0.207 0.616 0.782
Be 0.879 0.131 0.718
Be 0.377 0.360 0.718
Be 0.398 0.478 0.281
Be 0.898 0.249 0.282
Be 0.568 0.764 0.217
Be 0.067 0.992 0.217
V 0.751 0.959 0.500
V 0.656 0.273 0.999
V 0.140 0.581 0.001
V 0.267 0.653 0.501
Br 0.017 0.797 0.941
Br 0.105 0.436 0.561
Br 0.604 0.142 0.561
Br 0.235 0.618 0.695
Br 0.850 0.091 0.806
Br 0.735 0.885 0.694
Br 0.516 0.085 0.938
Br 0.350 0.359 0.806
Br 0.932 0.705 0.447
Br 0.982 0.333 0.942
Br 0.087 0.908 0.553
Br 0.494 0.553 0.947
Br 0.710 0.367 0.686
Br 0.211 0.138 0.686
Br 0.873 0.608 0.813
Br 0.374 0.837 0.815
Br 0.914 0.178 0.440
Br 0.779 0.060 0.061
Br 0.282 0.767 0.062
Br 0.926 0.251 0.194
Br 0.541 0.724 0.305
Br 0.425 0.518 0.193
Br 0.412 0.469 0.439
Br 0.041 0.990 0.305
Br 0.301 0.299 0.053
Br 0.572 0.684 0.558
Br 0.814 0.520 0.058
Br 0.446 0.928 0.442
Br 0.400 0.000 0.185
Br 0.900 0.773 0.185
Br 0.565 0.242 0.313
Br 0.065 0.469 0.314
Be has 4 Br at 2.17–2.18 Å; V has 6 Br at 2.28–2.66 Å.
Volume 26.26 Å³/atom. Energy +0.9 meV/atom.
By those neighbours, the Be polyhedra share corners and edges with one another and form sheets; the V polyhedra share edges with one another and form chains. All the bonds between cations and anions together form chains and sheets.

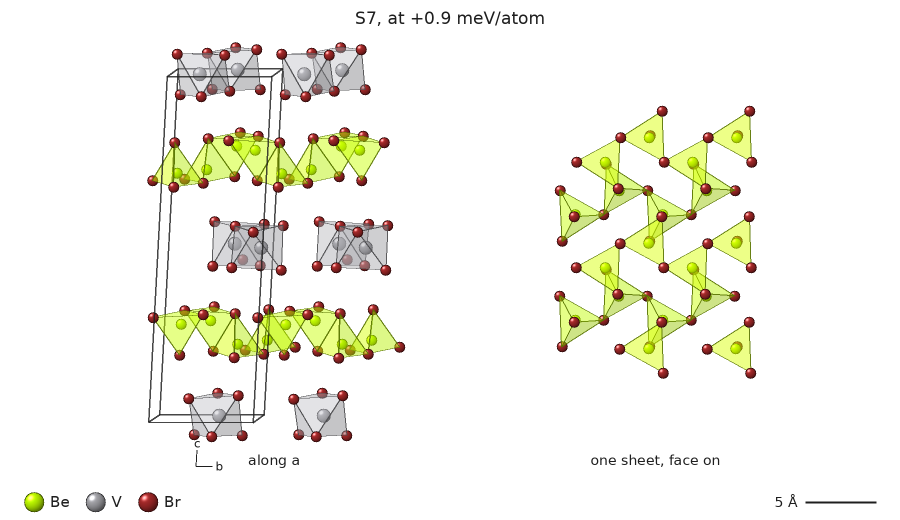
S7, at +0.9 meV/atom, seen along a (left) and as one sheet, face on (right), with its conventional cell outlined. Polyhedra are drawn round Be and V.

S8, with 22 atoms in the cell that was calculated:
P1; a 6.222, b 7.501, c 12.591, α 98.9, β 96.4, γ 90.2
Be 0.364 0.543 0.435
Be 0.862 0.316 0.435
Be 0.234 0.848 0.563
Be 0.733 0.077 0.562
V 0.801 0.723 0.999
V 0.285 0.415 0.997
Br 0.962 0.951 0.125
Br 0.120 0.189 0.872
Br 0.623 0.898 0.879
Br 0.890 0.342 0.610
Br 0.207 0.783 0.387
Br 0.391 0.609 0.611
Br 0.461 0.236 0.115
Br 0.703 0.051 0.386
Br 0.605 0.431 0.891
Br 0.995 0.488 0.113
Br 0.090 0.651 0.883
Br 0.480 0.708 0.105
Br 0.422 0.093 0.627
Br 0.921 0.865 0.626
Br 0.174 0.298 0.371
Br 0.677 0.528 0.371
Be has 4 Br at 2.17–2.19 Å; V has 6 Br at 2.28–2.67 Å.
Volume 26.22 Å³/atom. Energy +1.0 meV/atom.
By those neighbours, the Be polyhedra share corners and edges with one another and form sheets; the V polyhedra share edges with one another and form chains. All the bonds between cations and anions together form chains and sheets.

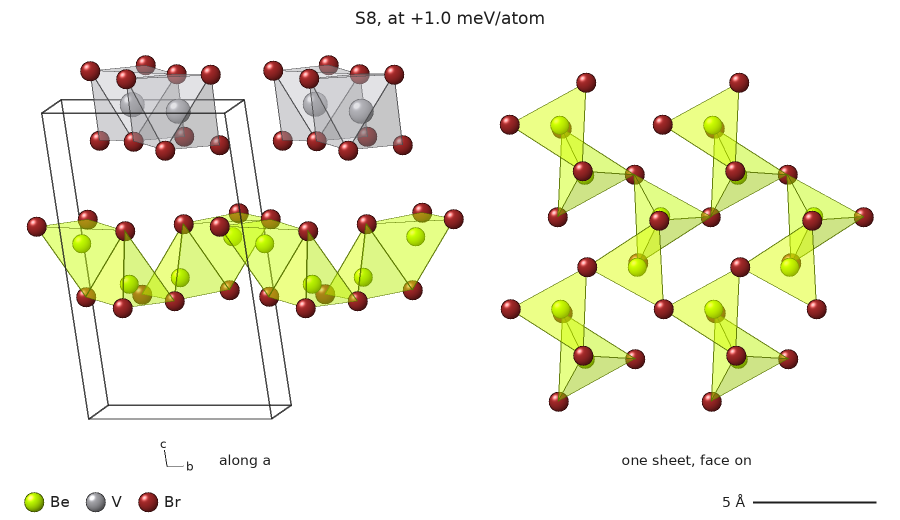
S8, at +1.0 meV/atom, seen along a (left) and as one sheet, face on (right), with its conventional cell outlined. Polyhedra are drawn round Be and V.

S9, with 22 atoms in the cell that was calculated:
P1; a 6.222, b 7.489, c 12.568, α 82.3, β 84.7, γ 89.7
Be 0.890 0.635 0.435
Be 0.390 0.407 0.435
Be 0.708 0.879 0.563
Be 0.207 0.108 0.563
V 0.296 0.232 0.000
V 0.781 0.540 0.997
Br 0.126 0.002 0.124
Br 0.954 0.768 0.874
Br 0.454 0.061 0.878
Br 0.848 0.616 0.610
Br 0.251 0.166 0.388
Br 0.345 0.350 0.611
Br 0.626 0.715 0.118
Br 0.750 0.899 0.387
Br 0.486 0.519 0.882
Br 0.107 0.479 0.103
Br 0.970 0.293 0.894
Br 0.591 0.254 0.115
Br 0.370 0.865 0.627
Br 0.868 0.094 0.626
Br 0.228 0.649 0.370
Br 0.729 0.420 0.373
Be has 4 Br at 2.17–2.18 Å; V has 6 Br at 2.28–2.66 Å.
Volume 26.27 Å³/atom. Energy +1.0 meV/atom.
By those neighbours, the Be polyhedra share corners and edges with one another and form sheets; the V polyhedra share edges with one another and form chains. All the bonds between cations and anions together form chains and sheets.

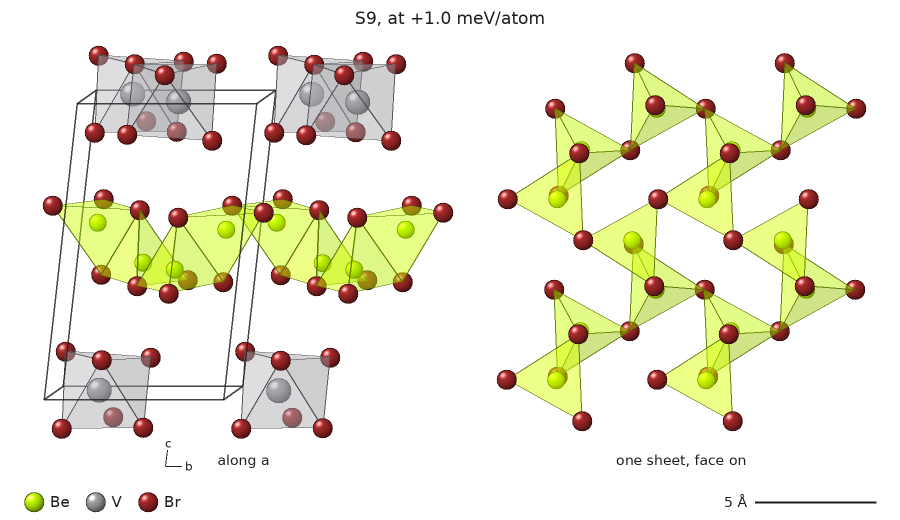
S9, at +1.0 meV/atom, seen along a (left) and as one sheet, face on (right), with its conventional cell outlined. Polyhedra are drawn round Be and V.

S10, with 44 atoms in the cell that was calculated:
P1; a 6.223, b 7.497, c 24.862, α 89.8, β 85.6, γ 89.8
Be 0.712 0.813 0.782
Be 0.214 0.585 0.782
Be 0.891 0.086 0.718
Be 0.391 0.314 0.718
Be 0.022 0.573 0.282
Be 0.522 0.344 0.282
Be 0.200 0.845 0.218
Be 0.699 0.073 0.218
V 0.796 0.865 0.499
V 0.316 0.304 0.000
V 0.800 0.612 0.002
V 0.312 0.558 0.501
Br 0.685 0.815 0.941
Br 0.141 0.358 0.563
Br 0.643 0.064 0.560
Br 0.251 0.568 0.695
Br 0.852 0.065 0.806
Br 0.751 0.834 0.695
Br 0.186 0.103 0.938
Br 0.353 0.332 0.806
Br 0.983 0.594 0.448
Br 0.648 0.353 0.942
Br 0.125 0.828 0.552
Br 0.161 0.574 0.949
Br 0.727 0.314 0.686
Br 0.228 0.085 0.687
Br 0.877 0.584 0.814
Br 0.376 0.812 0.815
Br 0.964 0.066 0.437
Br 0.431 0.105 0.061
Br 0.933 0.813 0.063
Br 0.560 0.326 0.194
Br 0.161 0.824 0.306
Br 0.061 0.593 0.194
Br 0.465 0.355 0.442
Br 0.661 0.092 0.306
Br 0.954 0.342 0.053
Br 0.609 0.605 0.559
Br 0.467 0.564 0.059
Br 0.498 0.817 0.442
Br 0.036 0.074 0.186
Br 0.535 0.846 0.186
Br 0.186 0.344 0.314
Br 0.686 0.572 0.313
Be has 4 Br at 2.17–2.19 Å; V has 6 Br at 2.28–2.66 Å.
Volume 26.29 Å³/atom. Energy +1.1 meV/atom.
By those neighbours, the Be polyhedra share corners and edges with one another and form sheets; the V polyhedra share edges with one another and form chains. All the bonds between cations and anions together form chains and sheets.

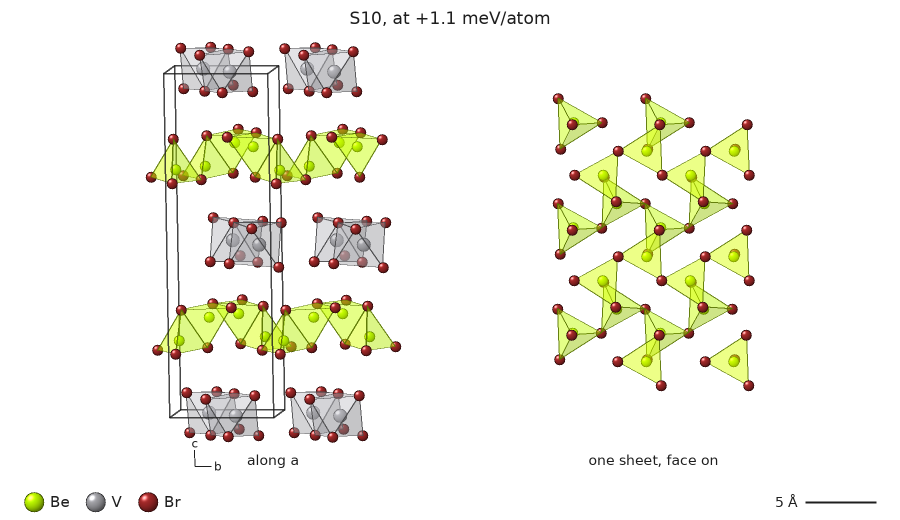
S10, at +1.1 meV/atom, seen along a (left) and as one sheet, face on (right), with its conventional cell outlined. Polyhedra are drawn round Be and V.

S11, with 22 atoms in the cell that was calculated:
P1; a 6.221, b 7.518, c 12.836, α 81.8, β 76.8, γ 89.9
Be 0.783 0.933 0.439
Be 0.284 0.703 0.438
Be 0.565 0.174 0.567
Be 0.066 0.402 0.565
V 0.534 0.269 0.008
V 0.035 0.579 0.005
Br 0.610 0.040 0.130
Br 0.941 0.804 0.879
Br 0.901 0.342 0.892
Br 0.689 0.910 0.615
Br 0.163 0.464 0.389
Br 0.190 0.642 0.613
Br 0.111 0.754 0.124
Br 0.660 0.196 0.390
Br 0.401 0.556 0.889
Br 0.139 0.288 0.114
Br 0.436 0.095 0.887
Br 0.639 0.512 0.112
Br 0.208 0.159 0.631
Br 0.710 0.388 0.627
Br 0.140 0.947 0.374
Br 0.642 0.721 0.374
Be has 4 Br at 2.17–2.19 Å; V has 6 Br at 2.28–2.70 Å.
Volume 26.28 Å³/atom. Energy +1.2 meV/atom.

S12, with 22 atoms in the cell that was calculated:
P1; a 6.227, b 7.508, c 12.383, α 90.3, β 91.1, γ 90.2
Be 0.640 0.069 0.435
Be 0.140 0.841 0.435
Be 0.486 0.342 0.561
Be 0.986 0.570 0.562
V 0.674 0.608 0.000
V 0.158 0.301 0.001
Br 0.812 0.806 0.124
Br 0.020 0.104 0.876
Br 0.520 0.812 0.879
Br 0.135 0.822 0.611
Br 0.492 0.319 0.386
Br 0.633 0.091 0.611
Br 0.313 0.097 0.121
Br 0.993 0.588 0.386
Br 0.501 0.340 0.895
Br 0.848 0.346 0.116
Br 0.987 0.564 0.886
Br 0.334 0.568 0.107
Br 0.662 0.570 0.624
Br 0.162 0.343 0.624
Br 0.464 0.840 0.371
Br 0.964 0.068 0.372
Be has 4 Br at 2.16–2.18 Å; V has 6 Br at 2.28–2.66 Å.
Volume 26.31 Å³/atom. Energy +1.2 meV/atom.

S13, with 44 atoms in the cell that was calculated:
P1; a 6.233, b 7.492, c 24.858, α 90.0, β 85.8, γ 89.8
Be 0.716 0.112 0.783
Be 0.215 0.885 0.783
Be 0.893 0.384 0.719
Be 0.392 0.612 0.719
Be 0.530 0.119 0.282
Be 0.031 0.892 0.283
Be 0.706 0.391 0.219
Be 0.206 0.619 0.219
V 0.786 0.162 0.501
V 0.820 0.847 0.002
V 0.304 0.154 0.002
V 0.302 0.855 0.502
Br 0.189 0.351 0.940
Br 0.135 0.651 0.562
Br 0.635 0.358 0.563
Br 0.253 0.864 0.695
Br 0.854 0.364 0.807
Br 0.754 0.133 0.695
Br 0.689 0.642 0.941
Br 0.355 0.632 0.807
Br 0.970 0.893 0.449
Br 0.154 0.889 0.945
Br 0.116 0.122 0.554
Br 0.666 0.115 0.949
Br 0.728 0.613 0.687
Br 0.229 0.383 0.688
Br 0.380 0.112 0.814
Br 0.880 0.885 0.814
Br 0.952 0.366 0.440
Br 0.934 0.650 0.064
Br 0.437 0.359 0.062
Br 0.068 0.873 0.195
Br 0.668 0.371 0.306
Br 0.567 0.139 0.195
Br 0.451 0.659 0.439
Br 0.169 0.638 0.307
Br 0.460 0.888 0.055
Br 0.600 0.899 0.559
Br 0.972 0.110 0.060
Br 0.486 0.120 0.444
Br 0.541 0.620 0.187
Br 0.041 0.392 0.187
Br 0.195 0.119 0.315
Br 0.695 0.891 0.314
Be has 4 Br at 2.16–2.18 Å; V has 6 Br at 2.28–2.66 Å.
Volume 26.31 Å³/atom. Energy +1.2 meV/atom.

S14, with 22 atoms in the cell that was calculated:
P1; a 6.222, b 7.500, c 12.564, α 89.6, β 80.9, γ 89.8
Be 0.314 0.508 0.559
Be 0.813 0.736 0.560
Be 0.193 0.238 0.432
Be 0.694 0.010 0.433
V 0.010 0.282 0.996
V 0.527 0.975 0.994
Br 0.915 0.479 0.872
Br 0.620 0.775 0.118
Br 0.120 0.486 0.117
Br 0.356 0.490 0.384
Br 0.650 0.988 0.607
Br 0.857 0.758 0.384
Br 0.415 0.773 0.873
Br 0.152 0.256 0.607
Br 0.147 0.014 0.100
Br 0.878 0.020 0.879
Br 0.657 0.237 0.110
Br 0.389 0.243 0.889
Br 0.887 0.238 0.369
Br 0.387 0.011 0.369
Br 0.620 0.507 0.623
Br 0.119 0.736 0.623
Be has 4 Br at 2.17–2.19 Å; V has 6 Br at 2.28–2.66 Å.
Volume 26.31 Å³/atom. Energy +1.2 meV/atom.

S15, with 22 atoms in the cell that was calculated:
P-1; a 6.218, b 7.500, c 13.100, α 74.1, β 81.0, γ 89.8
Be 2i 0.058 0.605 0.564
Be 2i 0.559 0.834 0.564
V 2i 0.258 0.847 0.001
Br 2i 0.432 0.707 0.878
Br 2i 0.067 0.584 0.121
Br 2i 0.605 0.936 0.389
Br 2i 0.896 0.331 0.611
Br 2i 0.053 0.063 0.105
Br 2i 0.465 0.164 0.884
Br 2i 0.136 0.197 0.372
Br 2i 0.635 0.425 0.372
Be has 4 Br at 2.17–2.18 Å; V has 6 Br at 2.28–2.66 Å.
Volume 26.35 Å³/atom. Energy +1.3 meV/atom.

S16, with 44 atoms in the cell that was calculated:
P1; a 6.233, b 7.476, c 24.925, α 89.9, β 84.8, γ 89.8
Be 0.175 0.888 0.782
Be 0.675 0.116 0.782
Be 0.041 0.617 0.719
Be 0.542 0.389 0.718
Be 0.691 0.889 0.282
Be 0.190 0.118 0.283
Be 0.554 0.618 0.218
Be 0.054 0.390 0.218
V 0.959 0.356 0.500
V 0.630 0.651 0.999
V 0.146 0.344 0.000
V 0.443 0.663 0.501
Br 0.300 0.148 0.938
Br 0.569 0.867 0.562
Br 0.066 0.159 0.562
Br 0.696 0.136 0.694
Br 0.020 0.636 0.806
Br 0.196 0.870 0.695
Br 0.802 0.856 0.938
Br 0.521 0.370 0.806
Br 0.807 0.625 0.447
Br 0.336 0.608 0.941
Br 0.592 0.394 0.552
Br 0.820 0.384 0.946
Br 0.228 0.389 0.687
Br 0.727 0.617 0.686
Br 0.989 0.117 0.814
Br 0.490 0.888 0.814
Br 0.832 0.153 0.439
Br 0.476 0.848 0.061
Br 0.974 0.140 0.061
Br 0.212 0.137 0.195
Br 0.535 0.636 0.306
Br 0.711 0.871 0.195
Br 0.332 0.860 0.438
Br 0.033 0.370 0.306
Br 0.958 0.613 0.051
Br 0.105 0.621 0.557
Br 0.442 0.386 0.056
Br 0.295 0.400 0.442
Br 0.740 0.390 0.186
Br 0.239 0.619 0.187
Br 0.504 0.117 0.315
Br 0.005 0.888 0.314
Be has 4 Br at 2.17–2.19 Å; V has 6 Br at 2.28–2.66 Å.
Volume 26.29 Å³/atom. Energy +1.3 meV/atom.

S17, with 44 atoms in the cell that was calculated:
P1; a 6.226, b 7.484, c 24.817, α 89.9, β 89.8, γ 89.8
Be 0.226 0.885 0.783
Be 0.725 0.114 0.783
Be 0.066 0.614 0.719
Be 0.568 0.386 0.719
Be 0.921 0.879 0.283
Be 0.420 0.107 0.283
Be 0.761 0.608 0.219
Be 0.261 0.380 0.219
V 0.264 0.348 0.500
V 0.757 0.646 0.999
V 0.273 0.340 0.000
V 0.748 0.655 0.501
Br 0.406 0.143 0.938
Br 0.896 0.860 0.562
Br 0.395 0.148 0.562
Br 0.741 0.614 0.688
Br 0.078 0.634 0.807
Br 0.241 0.386 0.688
Br 0.908 0.852 0.939
Br 0.579 0.366 0.807
Br 0.094 0.616 0.448
Br 0.442 0.603 0.942
Br 0.918 0.387 0.553
Br 0.928 0.380 0.947
Br 0.214 0.866 0.695
Br 0.715 0.134 0.695
Br 0.051 0.114 0.815
Br 0.551 0.885 0.815
Br 0.115 0.145 0.440
Br 0.624 0.843 0.062
Br 0.122 0.134 0.061
Br 0.434 0.609 0.187
Br 0.773 0.626 0.306
Br 0.935 0.380 0.187
Br 0.615 0.852 0.439
Br 0.271 0.360 0.306
Br 0.103 0.608 0.052
Br 0.431 0.611 0.558
Br 0.589 0.381 0.057
Br 0.580 0.392 0.443
Br 0.910 0.860 0.195
Br 0.411 0.127 0.195
Br 0.746 0.107 0.315
Br 0.247 0.878 0.315
Be has 4 Br at 2.17–2.19 Å; V has 6 Br at 2.28–2.66 Å.
Volume 26.28 Å³/atom. Energy +1.3 meV/atom.

S18, with 22 atoms in the cell that was calculated:
P-1; a 6.210, b 7.508, c 12.977, α 73.7, β 86.3, γ 89.9
Be 2i 0.588 0.896 0.436
Be 2i 0.088 0.667 0.436
V 2i 0.758 0.346 0.001
Br 2i 0.589 0.084 0.121
Br 2i 0.909 0.208 0.878
Br 2i 0.553 0.829 0.611
Br 2i 0.945 0.438 0.389
Br 2i 0.942 0.665 0.884
Br 2i 0.573 0.562 0.106
Br 2i 0.076 0.074 0.628
Br 2i 0.577 0.301 0.629
Be has 4 Br at 2.17–2.18 Å; V has 6 Br at 2.28–2.66 Å.
Volume 26.34 Å³/atom. Energy +1.3 meV/atom.

S19, with 44 atoms in the cell that was calculated:
P1; a 6.219, b 7.495, c 24.783, α 89.6, β 89.4, γ 90.0
Be 0.241 0.887 0.781
Be 0.741 0.115 0.780
Be 0.084 0.617 0.717
Be 0.585 0.388 0.716
Be 0.921 0.380 0.281
Be 0.420 0.609 0.281
Be 0.764 0.109 0.217
Be 0.264 0.882 0.217
V 0.259 0.845 0.499
V 0.741 0.595 0.999
V 0.255 0.904 0.999
V 0.744 0.151 0.499
Br 0.394 0.105 0.938
Br 0.892 0.354 0.560
Br 0.391 0.647 0.560
Br 0.734 0.137 0.693
Br 0.093 0.634 0.805
Br 0.232 0.870 0.693
Br 0.914 0.863 0.946
Br 0.592 0.366 0.804
Br 0.092 0.114 0.446
Br 0.428 0.641 0.941
Br 0.911 0.883 0.552
Br 0.895 0.393 0.938
Br 0.259 0.389 0.684
Br 0.759 0.618 0.685
Br 0.066 0.114 0.813
Br 0.568 0.885 0.812
Br 0.111 0.643 0.438
Br 0.569 0.856 0.056
Br 0.101 0.110 0.059
Br 0.412 0.630 0.193
Br 0.772 0.128 0.305
Br 0.914 0.362 0.193
Br 0.612 0.349 0.437
Br 0.272 0.861 0.305
Br 0.084 0.635 0.052
Br 0.425 0.106 0.557
Br 0.607 0.397 0.061
Br 0.578 0.890 0.441
Br 0.938 0.881 0.186
Br 0.439 0.111 0.185
Br 0.745 0.608 0.313
Br 0.246 0.379 0.313
Be has 4 Br at 2.17–2.19 Å; V has 6 Br at 2.28–2.66 Å.
Volume 26.25 Å³/atom. Energy +1.3 meV/atom.

S20, with 22 atoms in the cell that was calculated:
P1; a 6.216, b 7.495, c 12.554, α 97.8, β 92.3, γ 90.2
Be 0.695 0.830 0.440
Be 0.195 0.601 0.440
Be 0.545 0.129 0.567
Be 0.046 0.359 0.568
V 0.971 0.693 0.003
V 0.487 0.002 0.006
Br 0.847 0.520 0.124
Br 0.611 0.174 0.884
Br 0.113 0.463 0.881
Br 0.697 0.888 0.615
Br 0.042 0.338 0.393
Br 0.198 0.621 0.615
Br 0.348 0.232 0.129
Br 0.542 0.070 0.393
Br 0.133 0.939 0.900
Br 0.812 0.981 0.121
Br 0.646 0.715 0.888
Br 0.325 0.757 0.109
Br 0.224 0.145 0.632
Br 0.723 0.372 0.631
Br 0.017 0.816 0.378
Br 0.515 0.587 0.375
Be has 4 Br at 2.17–2.19 Å; V has 6 Br at 2.28–2.66 Å.
Volume 26.31 Å³/atom. Energy +1.3 meV/atom.

S21, with 22 atoms in the cell that was calculated:
P1; a 6.219, b 7.486, c 12.913, α 98.1, β 103.6, γ 90.1
Be 0.211 0.030 0.439
Be 0.710 0.259 0.438
Be 0.434 0.790 0.567
Be 0.933 0.561 0.566
V 0.988 0.445 0.005
V 0.471 0.136 0.002
Br 0.395 0.963 0.122
Br 0.564 0.905 0.880
Br 0.592 0.380 0.898
Br 0.792 0.805 0.631
Br 0.835 0.500 0.391
Br 0.308 0.053 0.614
Br 0.868 0.201 0.108
Br 0.336 0.767 0.392
Br 0.100 0.156 0.887
Br 0.898 0.677 0.128
Br 0.062 0.615 0.883
Br 0.361 0.426 0.119
Br 0.291 0.576 0.630
Br 0.808 0.320 0.613
Br 0.852 0.015 0.374
Br 0.352 0.245 0.376
Be has 4 Br at 2.17–2.18 Å; V has 6 Br at 2.28–2.66 Å.
Volume 26.27 Å³/atom. Energy +1.4 meV/atom.

S22, with 22 atoms in the cell that was calculated:
P1; a 6.207, b 7.525, c 13.160, α 106.6, β 100.2, γ 90.0
Be 0.842 0.670 0.565
Be 0.342 0.897 0.565
Be 0.635 0.334 0.436
Be 0.135 0.104 0.436
V 0.869 0.657 0.002
V 0.369 0.348 0.002
Br 0.667 0.793 0.879
Br 0.547 0.203 0.121
Br 0.048 0.920 0.122
Br 0.764 0.562 0.389
Br 0.212 0.173 0.611
Br 0.264 0.829 0.389
Br 0.166 0.089 0.879
Br 0.712 0.441 0.611
Br 0.065 0.445 0.109
Br 0.638 0.338 0.886
Br 0.565 0.666 0.109
Br 0.138 0.552 0.887
Br 0.283 0.300 0.371
Br 0.784 0.074 0.372
Br 0.193 0.701 0.628
Br 0.693 0.930 0.628
Be has 4 Br at 2.17–2.19 Å; V has 6 Br at 2.28–2.70 Å.
Volume 26.31 Å³/atom. Energy +1.4 meV/atom.

S23, with 22 atoms in the cell that was calculated:
P1; a 6.226, b 7.483, c 12.632, α 98.8, β 95.8, γ 90.3
Be 0.549 0.612 0.563
Be 0.049 0.840 0.562
Be 0.362 0.307 0.436
Be 0.861 0.078 0.436
V 0.451 0.919 0.000
V 0.966 0.227 0.997
Br 0.294 0.686 0.879
Br 0.124 0.458 0.119
Br 0.625 0.749 0.124
Br 0.998 0.814 0.387
Br 0.410 0.373 0.612
Br 0.501 0.546 0.388
Br 0.258 0.149 0.883
Br 0.911 0.103 0.610
Br 0.158 0.995 0.114
Br 0.793 0.396 0.873
Br 0.642 0.216 0.102
Br 0.775 0.930 0.895
Br 0.521 0.063 0.373
Br 0.022 0.291 0.373
Br 0.389 0.858 0.624
Br 0.888 0.629 0.627
Be has 4 Br at 2.17–2.19 Å; V has 6 Br at 2.28–2.66 Å.
Volume 26.30 Å³/atom. Energy +1.5 meV/atom.

S24, with 22 atoms in the cell that was calculated:
P1; a 6.222, b 7.494, c 12.598, α 97.9, β 94.7, γ 90.1
Be 0.463 0.057 0.450
Be 0.963 0.286 0.450
Be 0.644 0.814 0.578
Be 0.144 0.586 0.577
V 0.051 0.407 0.011
V 0.567 0.715 0.016
Br 0.937 0.234 0.133
Br 0.680 0.890 0.896
Br 0.179 0.177 0.888
Br 0.004 0.345 0.625
Br 0.603 0.794 0.403
Br 0.505 0.078 0.626
Br 0.435 0.945 0.138
Br 0.103 0.527 0.402
Br 0.203 0.654 0.910
Br 0.413 0.469 0.118
Br 0.716 0.429 0.897
Br 0.900 0.693 0.131
Br 0.481 0.600 0.641
Br 0.981 0.829 0.642
Br 0.626 0.271 0.387
Br 0.126 0.043 0.386
Be has 4 Br at 2.17–2.19 Å; V has 6 Br at 2.28–2.66 Å.
Volume 26.35 Å³/atom. Energy +1.5 meV/atom.

S25, with 22 atoms in the cell that was calculated:
P1; a 6.220, b 7.495, c 12.708, α 90.2, β 101.9, γ 90.2
Be 0.892 0.054 0.578
Be 0.394 0.283 0.579
Be 0.679 0.782 0.451
Be 0.179 0.553 0.453
V 0.900 0.323 0.015
V 0.385 0.015 0.016
Br 0.700 0.528 0.894
Br 0.587 0.811 0.136
Br 0.085 0.521 0.138
Br 0.806 0.033 0.403
Br 0.265 0.534 0.628
Br 0.307 0.302 0.405
Br 0.200 0.817 0.892
Br 0.765 0.802 0.626
Br 0.118 0.061 0.131
Br 0.686 0.055 0.910
Br 0.600 0.283 0.121
Br 0.169 0.278 0.901
Br 0.325 0.781 0.389
Br 0.825 0.552 0.388
Br 0.246 0.054 0.642
Br 0.747 0.282 0.642
Be has 4 Br at 2.17–2.19 Å; V has 6 Br at 2.28–2.66 Å.
Volume 26.35 Å³/atom. Energy +1.5 meV/atom.

S26, with 22 atoms in the cell that was calculated:
P1; a 6.228, b 7.489, c 12.617, α 90.2, β 99.8, γ 90.1
Be 0.058 0.911 0.436
Be 0.557 0.683 0.436
Be 0.943 0.185 0.562
Be 0.444 0.413 0.563
V 0.754 0.700 0.996
V 0.241 0.392 0.003
Br 0.927 0.906 0.115
Br 0.069 0.187 0.884
Br 0.561 0.897 0.870
Br 0.606 0.666 0.610
Br 0.894 0.162 0.387
Br 0.107 0.933 0.611
Br 0.434 0.196 0.129
Br 0.394 0.430 0.388
Br 0.551 0.425 0.897
Br 0.966 0.445 0.117
Br 0.029 0.647 0.882
Br 0.445 0.667 0.101
Br 0.139 0.413 0.626
Br 0.640 0.186 0.627
Br 0.862 0.682 0.373
Br 0.361 0.910 0.371
Be has 4 Br at 2.17–2.18 Å; V has 6 Br at 2.28–2.66 Å.
Volume 26.36 Å³/atom. Energy +1.6 meV/atom.

S27, with 22 atoms in the cell that was calculated:
P1; a 6.224, b 7.487, c 13.079, α 106.3, β 98.4, γ 90.2
Be 0.438 0.592 0.563
Be 0.938 0.363 0.562
Be 0.559 0.802 0.436
Be 0.059 0.030 0.435
V 0.246 0.307 0.999
V 0.763 0.617 0.000
Br 0.357 0.044 0.876
Br 0.651 0.883 0.120
Br 0.155 0.171 0.123
Br 0.395 0.527 0.388
Br 0.101 0.136 0.610
Br 0.896 0.258 0.387
Br 0.858 0.755 0.876
Br 0.600 0.869 0.612
Br 0.113 0.626 0.114
Br 0.385 0.524 0.894
Br 0.624 0.401 0.105
Br 0.895 0.297 0.884
Br 0.867 0.769 0.374
Br 0.366 0.998 0.371
Br 0.132 0.623 0.627
Br 0.630 0.393 0.624
Be has 4 Br at 2.17–2.19 Å; V has 6 Br at 2.28–2.66 Å.
Volume 26.28 Å³/atom. Energy +1.6 meV/atom.

S28, with 22 atoms in the cell that was calculated:
P1; a 6.256, b 7.452, c 12.954, α 106.5, β 90.0, γ 90.2
Be 0.919 0.337 0.430
Be 0.418 0.110 0.430
Be 0.075 0.673 0.558
Be 0.575 0.900 0.557
V 0.741 0.850 0.995
V 0.256 0.157 0.993
Br 0.910 0.171 0.098
Br 0.087 0.837 0.890
Br 0.572 0.061 0.880
Br 0.930 0.442 0.605
Br 0.564 0.833 0.382
Br 0.429 0.177 0.605
Br 0.424 0.946 0.107
Br 0.063 0.568 0.382
Br 0.612 0.592 0.868
Br 0.887 0.706 0.117
Br 0.110 0.302 0.871
Br 0.384 0.415 0.119
Br 0.400 0.703 0.621
Br 0.900 0.932 0.622
Br 0.594 0.307 0.367
Br 0.094 0.078 0.366
Be has 4 Br at 2.17–2.18 Å; V has 6 Br at 2.29–2.66 Å.
Volume 26.32 Å³/atom. Energy +1.6 meV/atom.

S38, with 22 atoms in the cell that was calculated:
P-1; a 7.535, b 9.523, c 9.533, α 93.1, β 101.2, γ 101.0
Be 2i 0.163 0.549 0.099
Be 2i 0.163 0.099 0.549
V 2i 0.500 0.368 0.632
Br 2i 0.251 0.749 0.236
Br 2i 0.484 0.084 0.084
Br 2i 0.251 0.236 0.749
Br 2i 0.272 0.509 0.508
Br 2i 0.609 0.843 0.560
Br 2i 0.097 0.872 0.582
Br 2i 0.097 0.582 0.872
Br 2i 0.608 0.560 0.842
Be has 4 Br at 2.17–2.19 Å; V has 6 Br at 2.53–2.54 Å; Br–Br contacts of 2.28 Å.
Volume 29.81 Å³/atom. Energy +2.0 meV/atom.
By those neighbours, the Be polyhedra share edges with one another and form isolated groups; the V polyhedra share edges with one another and form isolated groups. All the bonds between cations and anions together form isolated groups and sheets.

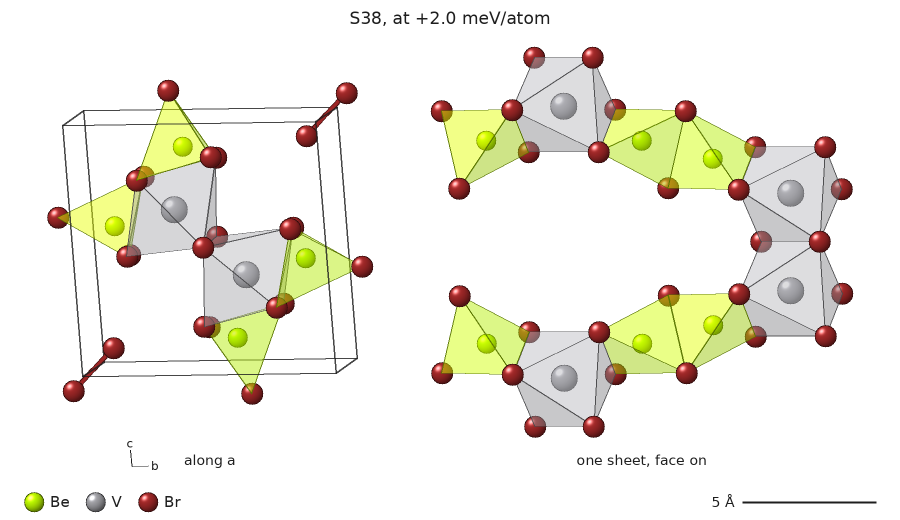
S38, at +2.0 meV/atom, seen along a (left) and as one sheet, face on (right), with its conventional cell outlined. Polyhedra are drawn round Be and V.

S57, with 22 atoms in the cell that was calculated:
Ccce (origin choice 1); a 10.951, b 21.002, c 5.527, α 90.0, β 90.0, γ 90.0
Be 8h 0.750 0.750 0.985
V 4b 0.000 0.000 0.500
Br 16i 0.619 0.938 0.243
Br 16i 0.359 0.807 0.264
Be has 4 Br at 2.18 Å; V has 4 Br at 2.28 Å.
Volume 28.89 Å³/atom. Energy +3.4 meV/atom.
By those neighbours, the Be polyhedra share edges with one another and form chains; no two V share an anion. All the bonds between cations and anions together form isolated groups and chains.

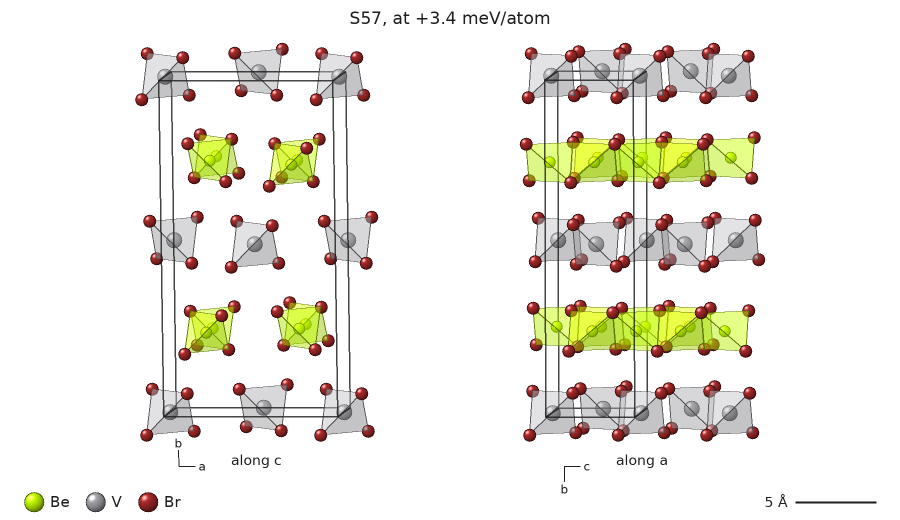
S57, at +3.4 meV/atom, seen along c (left) and along a (right), with its conventional cell outlined. Polyhedra are drawn round Be and V.

S58, with 33 atoms in the cell that was calculated:
C2; a 29.326, b 5.526, c 11.842, α 90.0, β 96.6, γ 90.0
Be 4c 0.167 0.745 0.334
Be 4c 0.167 0.245 0.334
Be 2b 0.000 0.774 0.500
Be 2b 0.000 0.274 0.500
V 4c 0.166 0.758 0.832
V 2a 0.000 0.260 0.000
Br 4c 0.147 0.001 0.975
Br 4c 0.185 0.002 0.689
Br 4c 0.112 0.995 0.275
Br 4c 0.184 0.495 0.203
Br 4c 0.222 0.995 0.392
Br 4c 0.150 0.495 0.465
Br 4c 0.060 0.503 0.064
Br 4c 0.273 0.014 0.103
Br 4c 0.394 0.016 0.231
Br 4c 0.481 0.517 0.143
Br 4c 0.445 0.524 0.441
Br 4c 0.018 0.524 0.369
Be has 4 Br at 2.18 Å; V has 4 Br at 2.28 Å.
Volume 28.88 Å³/atom. Energy +3.5 meV/atom.
By those neighbours, the Be polyhedra share edges with one another and form chains; no two V share an anion. All the bonds between cations and anions together form isolated groups and chains.

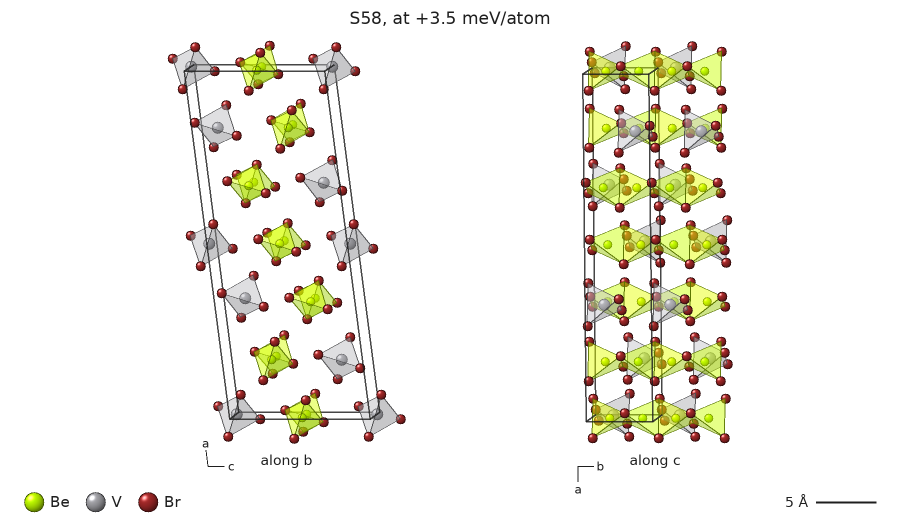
S58, at +3.5 meV/atom, seen along b (left) and along c (right), with its conventional cell outlined. Polyhedra are drawn round Be and V.

S62, with 22 atoms in the cell that was calculated:
P-1; a 5.523, b 10.112, c 11.871, α 95.1, β 90.0, γ 105.8
Be 2i 0.115 0.749 0.376
Be 2i 0.385 0.252 0.624
V 2i 0.623 0.751 0.874
Br 2i 0.712 0.429 0.093
Br 2i 0.473 0.933 0.841
Br 2i 0.841 0.697 0.722
Br 2i 0.106 0.194 0.973
Br 2i 0.662 0.304 0.763
Br 2i 0.391 0.801 0.515
Br 2i 0.947 0.914 0.345
Br 2i 0.217 0.417 0.593
Be has 4 Br at 2.18 Å; V has 4 Br at 2.28 Å.
Volume 28.87 Å³/atom. Energy +3.7 meV/atom.
By those neighbours, the Be polyhedra share edges with one another and form chains; no two V share an anion. All the bonds between cations and anions together form isolated groups and chains.

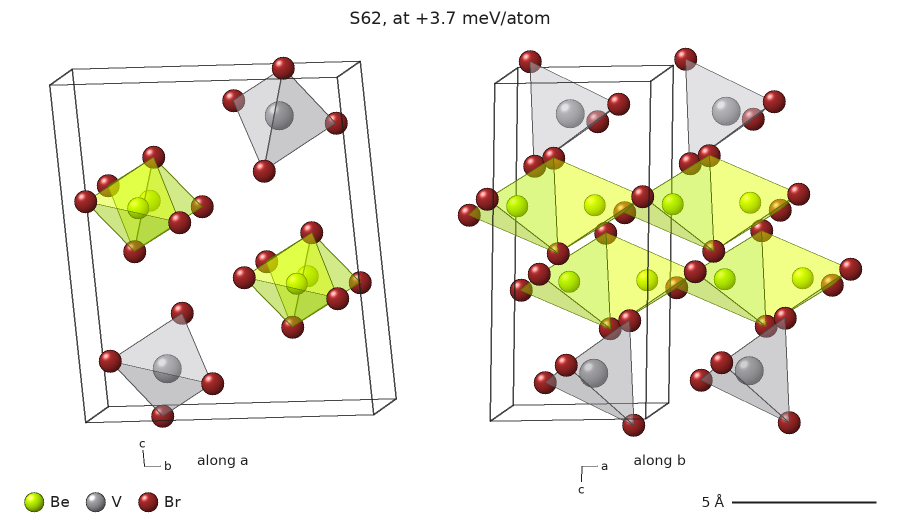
S62, at +3.7 meV/atom, seen along a (left) and along b (right), with its conventional cell outlined. Polyhedra are drawn round Be and V.

S63, with 44 atoms in the cell that was calculated:
P1; a 5.517, b 11.848, c 19.499, α 95.2, β 90.0, γ 90.0
Be 0.432 0.499 0.001
Be 0.430 0.251 0.250
Be 0.932 0.499 0.001
Be 0.930 0.252 0.249
Be 0.934 0.999 0.002
Be 0.937 0.751 0.249
Be 0.434 0.999 0.002
Be 0.437 0.751 0.249
V 0.942 0.748 0.751
V 0.426 0.999 0.499
V 0.451 0.248 0.752
V 0.440 0.500 0.499
Br 0.705 0.902 0.781
Br 0.684 0.139 0.028
Br 0.187 0.611 0.224
Br 0.182 0.847 0.469
Br 0.684 0.859 0.975
Br 0.206 0.096 0.724
Br 0.684 0.652 0.528
Br 0.187 0.891 0.275
Br 0.181 0.717 0.843
Br 0.670 0.963 0.589
Br 0.670 0.036 0.409
Br 0.176 0.779 0.658
Br 0.688 0.721 0.332
Br 0.682 0.467 0.084
Br 0.184 0.030 0.919
Br 0.181 0.283 0.167
Br 0.210 0.402 0.778
Br 0.183 0.639 0.028
Br 0.680 0.111 0.224
Br 0.684 0.347 0.471
Br 0.182 0.360 0.975
Br 0.706 0.594 0.720
Br 0.181 0.151 0.529
Br 0.680 0.391 0.275
Br 0.692 0.217 0.843
Br 0.196 0.465 0.590
Br 0.196 0.535 0.409
Br 0.697 0.277 0.661
Br 0.179 0.220 0.332
Br 0.184 0.967 0.084
Br 0.682 0.532 0.919
Br 0.686 0.782 0.166
Be has 4 Br at 2.18 Å; V has 4 Br at 2.28 Å.
Volume 28.85 Å³/atom. Energy +3.7 meV/atom.
By those neighbours, the Be polyhedra share edges with one another and form chains; no two V share an anion. All the bonds between cations and anions together form isolated groups and chains.

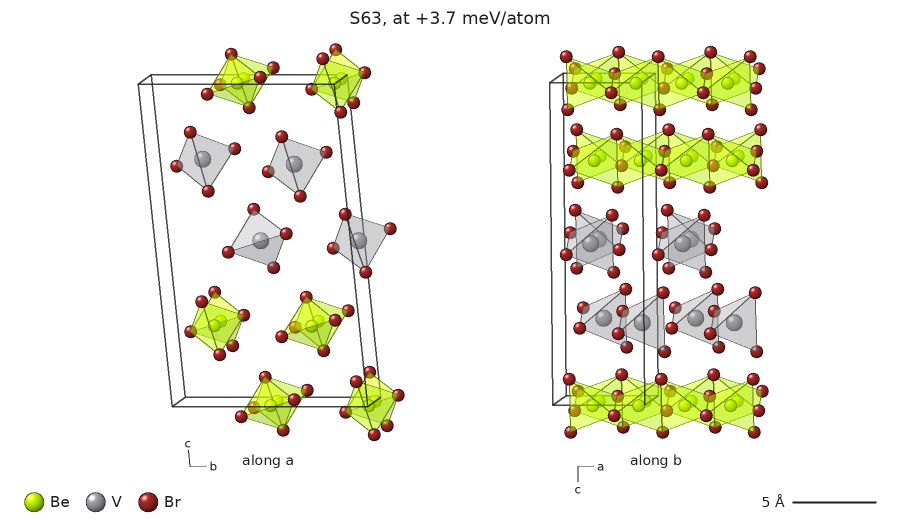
S63, at +3.7 meV/atom, seen along a (left) and along b (right), with its conventional cell outlined. Polyhedra are drawn round Be and V.

S65, with 22 atoms in the cell that was calculated:
P21; a 5.498, b 5.521, c 20.910, α 90.0, β 90.0, γ 90.0
Be 2a 0.249 0.046 0.377
Be 2a 0.751 0.046 0.623
V 2a 0.750 0.045 0.127
Br 2a 0.967 0.296 0.566
Br 2a 0.012 0.787 0.936
Br 2a 0.534 0.295 0.680
Br 2a 0.488 0.303 0.935
Br 2a 0.032 0.296 0.320
Br 2a 0.014 0.300 0.811
Br 2a 0.534 0.795 0.566
Br 2a 0.514 0.290 0.189
Be has 4 Br at 2.18 Å; V has 4 Br at 2.28 Å.
Volume 28.85 Å³/atom. Energy +3.8 meV/atom.
By those neighbours, the Be polyhedra share edges with one another and form chains; no two V share an anion. All the bonds between cations and anions together form isolated groups and chains.

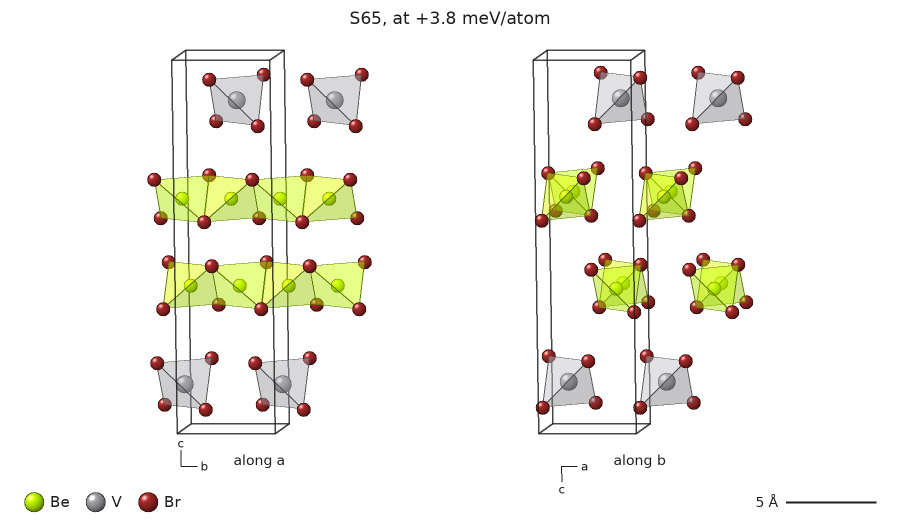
S65, at +3.8 meV/atom, seen along a (left) and along b (right), with its conventional cell outlined. Polyhedra are drawn round Be and V.

S69, with 11 atoms in the cell that was calculated:
C2; a 11.833, b 5.525, c 10.964, α 90.0, β 117.6, γ 90.0
Be 2b 0.000 0.494 0.500
Be 2b 0.000 0.994 0.500
V 2a 0.000 0.508 0.000
Br 4c 0.125 0.264 0.944
Br 4c 0.377 0.250 0.818
Br 4c 0.115 0.744 0.665
Br 4c 0.887 0.244 0.554
Be has 4 Br at 2.18 Å; V has 4 Br at 2.28 Å.
Volume 28.88 Å³/atom. Energy +3.9 meV/atom.
By those neighbours, the Be polyhedra share edges with one another and form chains; no two V share an anion. All the bonds between cations and anions together form isolated groups and chains.

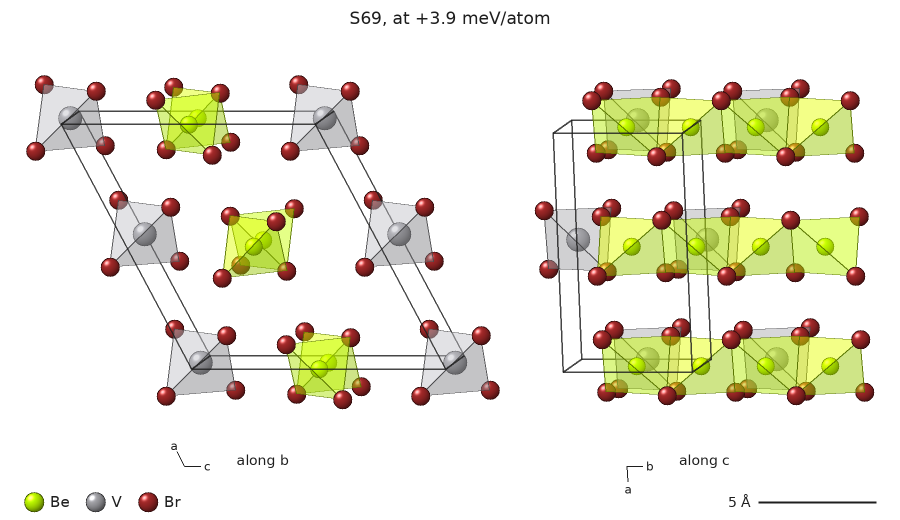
S69, at +3.9 meV/atom, seen along b (left) and along c (right), with its conventional cell outlined. Polyhedra are drawn round Be and V.

S98, with 22 atoms in the cell that was calculated:
Cc; a 22.138, b 5.499, c 10.805, α 90.0, β 104.1, γ 90.0
Be 4a 0.007 0.257 0.722
Be 4a 0.008 0.243 0.222
V 4a 0.256 0.249 0.096
Br 4a 0.452 0.008 0.583
Br 4a 0.063 0.992 0.139
Br 4a 0.064 0.507 0.859
Br 4a 0.452 0.494 0.304
Br 4a 0.194 0.486 0.185
Br 4a 0.194 0.986 0.444
Br 4a 0.319 0.524 0.502
Br 4a 0.319 0.978 0.753
Be has 4 Br at 2.18 Å; V has 4 Br at 2.28 Å.
Volume 28.99 Å³/atom. Energy +5.5 meV/atom.
By those neighbours, the Be polyhedra share edges with one another and form chains; no two V share an anion. All the bonds between cations and anions together form isolated groups and chains.

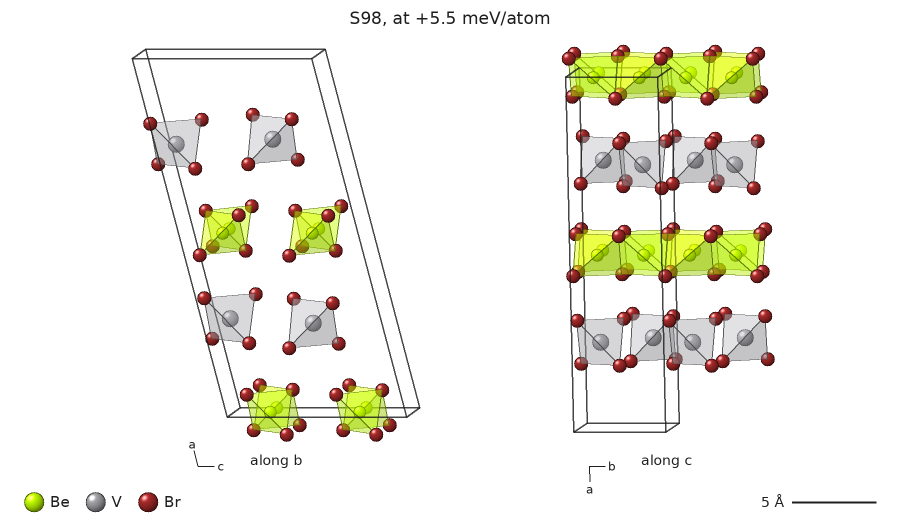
S98, at +5.5 meV/atom, seen along b (left) and along c (right), with its conventional cell outlined. Polyhedra are drawn round Be and V.

S154, with 22 atoms in the cell that was calculated:
P1; a 5.501, b 5.501, c 21.499, α 82.7, β 82.7, γ 90.0
Be 0.765 0.511 0.744
Be 0.514 0.261 0.248
Be 0.014 0.261 0.248
Be 0.765 0.011 0.744
V 0.640 0.385 0.996
V 0.389 0.636 0.496
Br 0.793 0.070 0.192
Br 0.518 0.233 0.800
Br 0.236 0.016 0.304
Br 0.576 0.790 0.687
Br 0.122 0.851 0.557
Br 0.916 0.178 0.935
Br 0.372 0.108 0.057
Br 0.847 0.602 0.057
Br 0.423 0.654 0.935
Br 0.596 0.360 0.557
Br 0.175 0.430 0.435
Br 0.664 0.905 0.435
Br 0.292 0.508 0.192
Br 0.010 0.289 0.687
Br 0.736 0.449 0.304
Br 0.956 0.733 0.800
Be has 4 Br at 2.18 Å; V has 4 Br at 2.28 Å.
Volume 29.09 Å³/atom. Energy +7.4 meV/atom.
By those neighbours, the Be polyhedra share edges with one another and form chains; no two V share an anion. All the bonds between cations and anions together form isolated groups and chains.

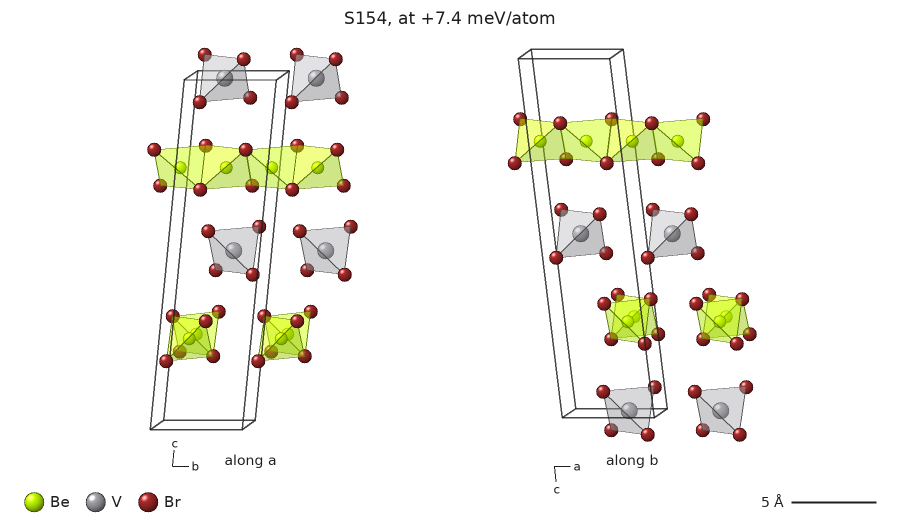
S154, at +7.4 meV/atom, seen along a (left) and along b (right), with its conventional cell outlined. Polyhedra are drawn round Be and V.

S265, with 22 atoms in the cell that was calculated:
P1; a 6.404, b 9.988, c 10.776, α 97.4, β 95.2, γ 97.9
Be 0.833 0.062 0.494
Be 0.104 0.306 0.493
Be 0.583 0.813 0.493
Be 0.354 0.554 0.493
V 0.679 0.434 0.032
V 0.257 0.935 0.956
Br 0.242 0.748 0.476
Br 0.695 0.619 0.509
Br 0.179 0.102 0.506
Br 0.758 0.265 0.482
Br 0.893 0.614 0.152
Br 0.164 0.982 0.154
Br 0.773 0.385 0.833
Br 0.228 0.121 0.856
Br 0.044 0.754 0.836
Br 0.591 0.880 0.975
Br 0.346 0.490 0.011
Br 0.705 0.248 0.132
Br 0.229 0.394 0.336
Br 0.689 0.910 0.335
Br 0.248 0.458 0.651
Br 0.707 0.972 0.650
Be has 4 Br at 2.17–2.19 Å; V has 4 Br at 2.28 Å.
Volume 30.59 Å³/atom. Energy +16.2 meV/atom.
By those neighbours, the Be polyhedra share edges with one another and form chains; no two V share an anion. All the bonds between cations and anions together form isolated groups and chains.

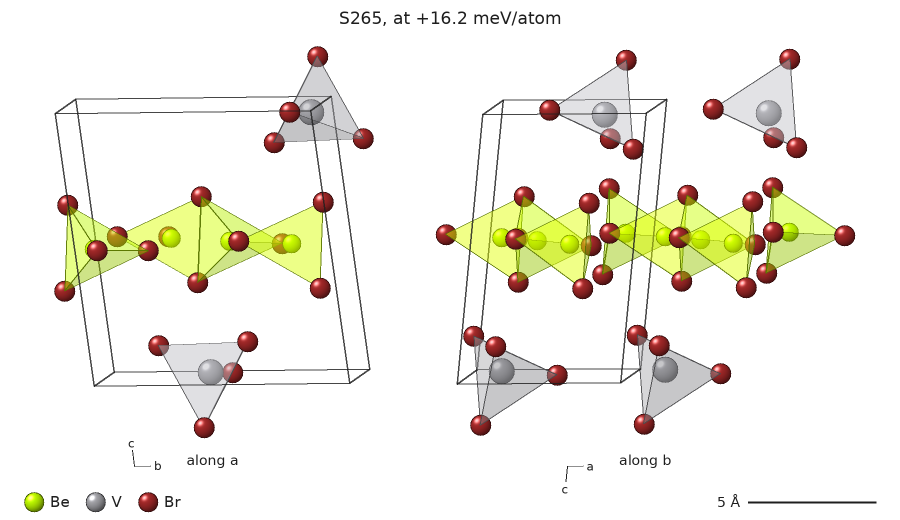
S265, at +16.2 meV/atom, seen along a (left) and along b (right), with its conventional cell outlined. Polyhedra are drawn round Be and V.

The lowest state's formation energy from the elements is -1.036 eV per atom. It lies at +16.2 meV/atom against the lowest mixture of the competing phases that were tried. At 0 K in this potential, Be2VBr8 is unstable against decomposition into VBr3, BeBr2 and Br2. In this potential, at 100 and 200 K Be2VBr8 is unstable, and would split into BeBr2, Br2 and VBr3; at 300 and 450 K it is unstable, and would split into BeBr2, VBr3 and Br2 gas; at 600 K it is unstable, and would split into BeBr2 and VBr4 gas; at 750 K it is unstable, and would split into Be2Br4 gas and VBr4 gas; at 900 K it is unstable, and would split into BeBr2 gas and VBr4 gas.
